# The orderings of Al5Bi2Cl21 on framework F3

The nominal charges in Al5Bi2Cl21 are Al +3, Bi +3 and Cl -1. This lists ways in which its elements can be arranged on one framework, each relaxed, atoms and cell together. These energies come from a learned interatomic potential, not from DFT, and are for static structures at zero pressure.

Framework F3 was taken from state S116. In its cell of 56 atoms, Al and Bi share sites, which gives 1001 arrangements. With the shared sites taken as alike it has space group C2/m, and 28 symmetry operations map the cell on itself. Symmetry leaves 47 distinct ones, and all were relaxed.

The mean cell, in Å and degrees: a 10.723, b 11.842, c 13.793, α 68.2, β 67.2, γ 63.1
Its other atoms, in fractional coordinates:
Cl 0.088 0.652 0.040
Cl 0.487 0.066 0.102
Cl 0.155 0.090 0.091
Cl 0.272 0.352 0.959
Cl 0.297 0.367 0.181
Cl 0.417 0.621 0.054
Cl 0.793 0.801 0.465
Cl 0.204 0.204 0.535
Cl 0.882 0.227 0.520
Cl 0.988 0.487 0.391
Cl 0.015 0.503 0.612
Cl 0.125 0.774 0.480
Cl 0.507 0.932 0.899
Cl 0.913 0.346 0.964
Cl 0.592 0.369 0.952
Cl 0.704 0.624 0.823
Cl 0.729 0.639 0.044
Cl 0.838 0.912 0.910
Cl 0.226 0.081 0.325
Cl 0.631 0.498 0.385
Cl 0.306 0.519 0.374
Cl 0.414 0.784 0.245
Cl 0.442 0.796 0.467
Cl 0.555 0.062 0.333
Cl 0.946 0.218 0.753
Cl 0.348 0.639 0.817
Cl 0.021 0.658 0.805
Cl 0.129 0.926 0.674
Cl 0.156 0.940 0.894
Cl 0.264 0.197 0.765
Cl 0.656 0.360 0.182
Cl 0.054 0.785 0.245
Cl 0.733 0.809 0.231
Cl 0.843 0.067 0.105
Cl 0.868 0.082 0.323
Cl 0.978 0.341 0.194
Cl 0.367 0.511 0.610
Cl 0.773 0.915 0.676
Cl 0.440 0.943 0.664
Cl 0.559 0.203 0.531
Cl 0.582 0.219 0.756
Cl 0.704 0.481 0.625
The shared sites:
1 0.336 0.500 0.999
2 0.236 0.216 0.142
3 0.760 0.780 0.861
4 0.669 0.493 0.003
5 0.475 0.933 0.285
6 0.189 0.071 0.714
7 0.097 0.788 0.856
8 0.903 0.214 0.143
9 0.808 0.934 0.284
10 0.522 0.068 0.715
11 0.045 0.645 0.428
12 0.957 0.354 0.572
13 0.382 0.647 0.427
14 0.620 0.357 0.570

Each line gives the elements on the shared sites in that order, the space group before relaxing if it isn't P1, the number of arrangements that symmetry makes the same as this one, the relaxed volume in Å³/atom, and the energy in meV per atom above the lowest state of Al5Bi2Cl21 that the search found. 

Al Al Al Al Al Al Bi Al Al Al Al Bi Bi Bi, ×28, 24.94, +4.3
Bi Al Al Al Bi Al Al Al Bi Al Al Al Bi Al, ×28, 24.97, +5.6
Bi Al Al Al Bi Al Bi Al Al Al Al Al Bi Al, C2, ×14, 24.85, +9.3
Al Al Al Al Al Al Al Al Bi Al Al Bi Bi Bi, ×28, 24.84, +3.6
Bi Al Al Al Al Bi Al Al Al Bi Al Al Bi Al, P-1, ×14, 25.05, +4.4
Al Al Al Al Al Bi Al Al Bi Al Al Al Bi Bi, P-1, ×14, 24.90, +4.0
Al Al Al Al Bi Al Al Al Al Bi Al Al Bi Bi, P-1, ×14, 24.93, +13.9
Bi Al Al Al Al Al Bi Al Bi Al Al Al Bi Al, ×28, 24.86, +7.1
Al Al Al Al Bi Al Al Bi Bi Al Al Al Bi Al, ×14, 24.60, +1.0
Al Al Al Al Al Al Al Al Bi Bi Al Al Bi Bi, ×28, 24.47, +4.0
Al Al Al Al Bi Al Bi Al Bi Al Al Al Al Bi, ×28, 25.09, +4.7
Al Al Al Al Al Al Al Al Bi Bi Al Bi Bi Al, C2, ×14, 24.64, +5.2
Bi Al Al Al Al Al Bi Al Bi Al Al Al Al Bi, ×14, 24.94, +4.3
Bi Al Al Al Al Al Al Al Al Al Al Bi Bi Bi, ×28, 24.86, +4.1
Al Al Al Al Bi Al Bi Al Bi Al Al Al Bi Al, ×28, 24.95, +5.5
Al Al Al Al Al Bi Al Al Bi Bi Al Al Bi Al, ×28, 25.01, +5.5
Bi Al Al Al Bi Al Al Al Bi Al Al Al Al Bi, C2, ×14, 25.13, +6.0
Bi Al Al Al Al Al Al Al Al Bi Al Al Bi Bi, ×28, 25.02, +8.6
Bi Al Al Al Bi Al Al Bi Al Al Al Al Bi Al, ×28, 24.90, +7.5
Al Al Al Al Al Al Al Al Al Al Bi Bi Bi Bi, C2/m, ×7, 24.85, +2.4
Al Al Al Al Bi Al Bi Al Bi Bi Al Al Al Al, C2, ×14, 24.98, +4.7
Bi Al Al Al Al Al Al Bi Al Al Al Bi Bi Al, P-1, ×14, 24.69, +3.1
Al Al Al Al Al Al Bi Al Bi Bi Al Al Bi Al, C2, ×14, 24.99, +5.8
Al Al Al Al Bi Bi Al Al Bi Al Al Al Bi Al, ×28, 24.95, +4.9
Al Al Al Bi Al Al Al Al Bi Bi Al Al Bi Al, C2, ×14, 24.97, +5.8
Bi Al Al Bi Al Al Al Al Al Al Al Al Bi Bi, P-1, ×14, 24.86, +7.0
Bi Al Al Al Al Al Al Al Bi Al Al Al Bi Bi, ×28, 24.79, +4.9
Bi Al Al Al Al Al Bi Al Al Al Al Al Bi Bi, P-1, ×14, 25.00, +7.8
Al Al Al Al Al Al Al Bi Bi Al Al Al Bi Bi, C2, ×14, 24.50, +1.6
Al Al Al Al Bi Al Al Al Bi Bi Al Al Bi Al, ×28, 24.94, +5.5
Al Al Al Al Bi Al Bi Al Al Bi Al Al Bi Al, ×28, 24.90, +6.4
Bi Al Al Al Bi Al Al Al Al Al Al Bi Al Bi, ×28, 25.05, +5.8
Al Al Al Al Bi Bi Al Al Bi Bi Al Al Al Al, C2/m, ×7, 25.04, +5.1
Al Al Al Al Al Al Bi Al Bi Al Al Bi Bi Al, ×28, 25.01, +7.6
Bi Al Al Al Bi Al Al Al Al Al Al Al Bi Bi, ×28, 24.92, +10.6
Bi Al Al Al Bi Al Al Al Al Al Al Bi Bi Al, ×28, 24.84, +4.4
Al Al Al Al Al Al Bi Al Bi Al Al Al Bi Bi, ×28, 24.98, +4.8
Al Al Al Al Bi Al Al Al Bi Bi Al Al Al Bi, ×28, 25.05, +7.7
Bi Al Al Al Al Al Al Al Bi Bi Al Al Bi Al, ×28, 24.86, +3.7
Bi Al Al Al Al Al Bi Al Al Bi Al Al Bi Al, ×28, 24.86, +4.5
Bi Al Al Al Bi Bi Al Al Al Al Al Al Bi Al, ×28, 24.99, +6.3
Al Al Al Al Bi Al Al Al Bi Al Al Al Bi Bi, ×28, 24.87, +5.2
Bi Al Al Al Al Al Al Al Bi Al Al Bi Bi Al, ×28, 24.86, +5.1
Al Al Al Al Al Al Al Al Al Bi Al Bi Bi Bi, C2, ×14, 24.87, +5.2
Al Al Al Al Bi Al Al Al Bi Al Al Bi Al Bi, C2, ×7, 24.77, +3.2
Bi Al Al Al Bi Al Al Al Al Bi Al Al Bi Al, P-1, ×14, 24.92, +5.5
Bi Al Al Al Al Bi Al Al Bi Al Al Al Bi Al, C2, ×14, 24.88, +4.2

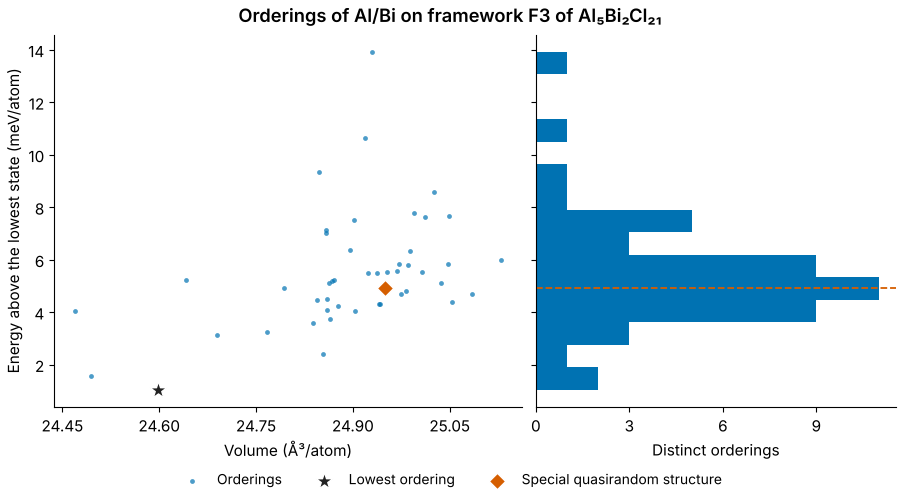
The 47 distinct orderings of Al/Bi in the 56-atom cell of framework F3 lie from +1.0 to +13.9 meV/atom once relaxed. The special quasirandom structure lies at +4.9. The mean over all arrangements is +5.6.
